# The statistical mechanics of TlAgAs3AuO9

The nominal charges in TlAgAs3AuO9 are Tl +1, Ag +1, As +5, Au +1 and O -2. This works out the orderings within each of its polymorphs, which polymorph is lowest at each temperature, and whether it would split into other compounds. These energies come from a learned interatomic potential, not from DFT, and are for static structures at zero pressure. Heights are in meV per atom above the lowest state that the search found. A structure is given by its space group, its conventional cell in Å and degrees, and one atom of each site, with its Wyckoff position and fractional coordinates. Wave vectors and meshes refer to the primitive cell that was calculated, which isn't always the one printed. An atom's neighbours are those within 1.2 times the distance of its nearest, with each distance scaled by the two atoms' covalent radii, and any within the sum of those radii.

## Exchanges

The energy in eV to exchange two atoms and relax, from the cheapest to the dearest exchange tried:
In S1, in a cell of 60 atoms: As with Ag, 5.18 to 8.82; As with Au, 4.90 to 6.87; As with Tl, 4.04 to 7.12; Ag with Au, 0.31 to 1.04; Ag with Tl, 0.00 to 2.03; Au with Tl, 0.12 to 2.91.
In S23, in a cell of 60 atoms: As with Ag, 4.65 to 10.05; As with Au, 5.20 to 6.73; As with Tl, 3.62 to 7.35; Ag with Au, 0.10 to 0.68; Ag with Tl, 0.05 to 2.08; Au with Tl, 0.13 to 2.91.
In S25, in a cell of 60 atoms: As with Ag, 4.71 to 8.75; As with Au, 4.46 to 6.76; As with Tl, 3.58 to 7.32; Ag with Au, 0.00 to 0.66; Ag with Tl, -0.01 to 2.03; Au with Tl, 0.16 to 3.01.
In S27, in a cell of 60 atoms: As with Ag, 5.73 to 9.37; As with Au, 4.03 to 6.65; As with Tl, 3.70 to 6.91; Ag with Au, -0.02 to 0.65; Ag with Tl, 0.21 to 2.18; Au with Tl, 0.60 to 2.81.
In S29, in a cell of 60 atoms: As with Ag, 4.62 to 8.69; As with Au, 4.88 to 6.75; As with Tl, 4.38 to 7.30; Ag with Au, 0.03 to 0.63; Ag with Tl, -0.05 to 2.03; Au with Tl, 0.12 to 2.95.
In S30, in a cell of 60 atoms: As with Ag, 4.63 to 9.13; As with Au, 4.66 to 6.71; As with Tl, 4.38 to 7.05; Ag with Au, -0.03 to 0.64; Ag with Tl, -0.06 to 2.00; Au with Tl, 0.17 to 2.94.
In S31, in a cell of 60 atoms: As with Ag, 5.56 to 9.39; As with Au, 4.01 to 6.68; As with Tl, 4.24 to 8.23; Ag with Au, -0.03 to 0.66; Ag with Tl, 0.02 to 2.05; Au with Tl, 0.56 to 2.73.
In S32, in a cell of 60 atoms: As with Ag, 6.07 to 8.03; As with Au, 5.03 to 6.90; As with Tl, 3.84 to 5.24; Ag with Au, 0.15 to 0.21; Ag with Tl, 0.29 to 0.77; Au with Tl, 0.82 to 1.35.
In S34, in a cell of 60 atoms: As with Ag, 4.67 to 8.20; As with Au, 4.51 to 6.58; As with Tl, 4.25 to 7.99; Ag with Au, 0.00 to 0.63; Ag with Tl, 0.01 to 1.96; Au with Tl, 0.14 to 2.91.
In S40, in a cell of 60 atoms: As with Ag, 5.87 to 8.10; As with Au, 4.66 to 6.92; As with Tl, 3.78 to 5.68; Ag with Au, 0.16 to 0.24; Ag with Tl, 0.15 to 0.85; Au with Tl, 0.94 to 1.83.
In S41, in a cell of 60 atoms: As with Ag, 5.91 to 8.08; As with Au, 4.73 to 6.99; As with Tl, 3.57 to 5.08; Ag with Au, 0.13 to 0.17; Ag with Tl, 0.29 to 0.76; Au with Tl, 0.73 to 1.56.
In S45, in a cell of 30 atoms: As with Ag, 4.88 to 6.78; As with Au, 6.69 to 6.86; As with Tl, 3.44 to 3.82; Ag with Au, 0.08; Ag with Tl, 0.65; Au with Tl, 0.73 to 1.19.
In S2362, in a cell of 60 atoms: As with Ag, 1.83 to 5.63; As with Au, 0.85 to 5.33; As with Tl, 0.84 to 4.14; Ag with Au, -0.35 to 0.39; Ag with Tl, -0.14 to 1.72; Au with Tl, -0.64 to 0.82.

## Framework F1

Framework F1 was taken from state S1. In its cell of 60 atoms, Ag, Au and Tl share sites, which gives 34650 arrangements. With the shared sites taken as alike it has space group Cm, and 2 symmetry operations map the cell on itself. 1527 distinct ones were relaxed. A lattice cluster expansion proposed most of them, by importance sampling, but every energy is the potential's own. In 1275 the atoms left the framework as they relaxed. Most random orderings don't keep this framework.

At 300 K, kT = 0.02585 eV. For F1, the 10 largest terms g exp(−ΔE/kT), with ΔE in eV for the cell of 60 atoms above its lowest ordering, and g the number of arrangements that an ordering stands for:
1 × exp(−0.0000/0.02585) = 1
1 × exp(−0.0023/0.02585) = 0.9156
1 × exp(−0.0270/0.02585) = 0.3519
1 × exp(−0.0327/0.02585) = 0.2823
1 × exp(−0.0603/0.02585) = 0.09705
1 × exp(−0.0647/0.02585) = 0.08193
1 × exp(−0.1241/0.02585) = 0.008214
1 × exp(−0.1357/0.02585) = 0.005248
1 × exp(−0.1412/0.02585) = 0.004239
1 × exp(−0.1855/0.02585) = 0.0007645
The other 1517 orderings add 0.002895.
Z = 2.75, so F = −kT ln Z = -0.0262 eV for the cell, or -0.44 meV/atom. The mean ΔE is 0.0128 eV, so S = ln Z + ⟨ΔE⟩/kT = 1.012 + 0.493 = 1.505 k for the cell, against ln 34650 = 10.453 k for a random arrangement.

At 900 K, kT = 0.07756 eV. For F1, the 10 largest terms g exp(−ΔE/kT), with ΔE in eV for the cell of 60 atoms above its lowest ordering, and g the number of arrangements that an ordering stands for:
1 × exp(−0.0000/0.07756) = 1
1 × exp(−0.0023/0.07756) = 0.971
1 × exp(−0.0270/0.07756) = 0.706
1 × exp(−0.0327/0.07756) = 0.656
1 × exp(−0.0603/0.07756) = 0.4596
1 × exp(−0.0647/0.07756) = 0.4343
1 × exp(−0.1241/0.07756) = 0.2018
1 × exp(−0.1357/0.07756) = 0.1738
1 × exp(−0.1412/0.07756) = 0.1618
2 × exp(−0.2093/0.07756) = 0.1345
The other 1517 orderings add 1.172.
Z = 6.071, so F = −kT ln Z = -0.1399 eV for the cell, or -2.33 meV/atom. The mean ΔE is 0.0842 eV, so S = ln Z + ⟨ΔE⟩/kT = 1.803 + 1.086 = 2.889 k for the cell, against ln 34650 = 10.453 k for a random arrangement.

For F1 against temperature: the mean energy and the free energy of the arrangements (meV/atom above the lowest state, without vibrations), their entropy and heat capacity (k per atom), the lowest ordering's share, and the Warren–Cowley parameters of nearest shared sites (Ag-Au, Ag-Tl, Au-Tl), which are negative where unlike neighbours are commoner than by chance. Where the atoms' sizes differ much, that shell can miss the longer bonds, and since the parameters are normalised by the overall composition they can then pass their usual bounds. An ordering's symmetry copies count as arrangements here. A random arrangement's entropy is 0.174 k per atom.
100 K: E 0.0, F -0.1, S 0.014, C 0.007, lowest 55%, α 0.44 -0.69 1.00
200 K: E +0.1, F -0.2, S 0.021, C 0.011, lowest 44%, α 0.44 -0.69 1.00
300 K: E +0.2, F -0.4, S 0.025, C 0.012, lowest 36%, α 0.44 -0.69 0.99
450 K: E +0.4, F -0.8, S 0.031, C 0.017, lowest 29%, α 0.46 -0.70 0.94; 4.3% has left the framework
600 K: E +0.7, F -1.2, S 0.037, C 0.024, lowest 24%, α 0.47 -0.71 0.85; 11% has left the framework
750 K: E +1.0, F -1.7, S 0.043, C 0.029, lowest 20%, α 0.49 -0.73 0.74; 18% has left the framework
900 K: E +1.4, F -2.3, S 0.048, C 0.032, lowest 16%, α 0.49 -0.75 0.65; 26% has left the framework; 1.4% rests on samples worth 2 independent ones
1050 K: E +1.8, F -3.0, S 0.053, C 0.035, lowest 14%, α 0.49 -0.76 0.57; 32% has left the framework; 2.1% rests on samples worth 3 independent ones
1200 K: E +2.3, F -3.7, S 0.058, C 0.038, lowest 12%, α 0.47 -0.76 0.50; 37% has left the framework; 3.2% rests on samples worth 5 independent ones
1500 K: E +3.4, F -5.3, S 0.067, C 0.043, lowest 8.4%, α 0.43 -0.75 0.41; 44% has left the framework; 6.1% rests on samples worth 10 independent ones
1800 K: E +4.5, F -7.2, S 0.075, C 0.046, lowest 6.2%, α 0.36 -0.72 0.35; 48% has left the framework; 10% rests on samples worth 17 independent ones

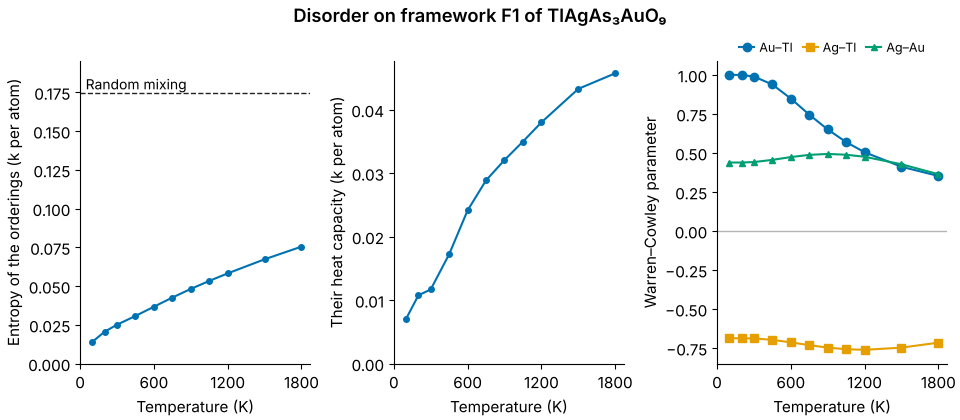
The orderings of framework F1 in equilibrium, without vibrations. Their entropy is 0.025 k per atom at 300 K and 0.048 at 900 K, against 0.174 for random mixing. A negative Warren–Cowley parameter means that unlike neighbours are commoner than by chance; up to 48% of the weight is on orderings that left the framework.

The lowest ordering of F1:
P1; a 8.386, b 8.397, c 14.498, α 90.1, β 106.8, γ 120.0
Tl 0.583 0.367 0.909
Tl 0.369 0.756 0.089
Tl 0.984 0.572 0.504
Tl 0.039 0.093 0.094
Ag 0.910 0.030 0.901
Ag 0.242 0.699 0.896
Ag 0.731 0.066 0.504
Ag 0.715 0.434 0.104
As 0.458 0.642 0.725
As 0.799 0.642 0.725
As 0.123 0.971 0.724
As 0.462 0.971 0.724
As 0.795 0.301 0.726
As 0.123 0.301 0.726
As 0.495 0.150 0.278
As 0.825 0.150 0.278
As 0.160 0.490 0.279
As 0.501 0.490 0.279
As 0.827 0.821 0.280
As 0.166 0.821 0.280
Au 0.556 0.342 0.502
Au 0.179 0.342 0.502
Au 0.533 0.673 0.502
Au 0.191 0.989 0.502
O 0.588 0.869 0.801
O 0.634 0.583 0.795
O 0.330 0.740 0.651
O 0.285 0.404 0.650
O 0.306 0.532 0.799
O 0.623 0.704 0.650
O 0.259 0.204 0.799
O 0.306 0.924 0.797
O 0.994 0.073 0.652
O 0.952 0.740 0.651
O 0.972 0.869 0.801
O 0.286 0.032 0.649
O 0.915 0.532 0.799
O 0.974 0.255 0.803
O 0.660 0.404 0.650
O 0.621 0.073 0.652
O 0.635 0.204 0.799
O 0.950 0.357 0.651
O 0.420 0.971 0.352
O 0.423 0.602 0.353
O 0.519 0.332 0.204
O 0.238 0.002 0.203
O 0.130 0.638 0.351
O 0.570 0.047 0.200
O 0.087 0.303 0.353
O 0.089 0.933 0.354
O 0.192 0.669 0.202
O 0.909 0.332 0.204
O 0.794 0.971 0.352
O 0.243 0.386 0.208
O 0.752 0.638 0.351
O 0.749 0.256 0.351
O 0.859 0.002 0.203
O 0.571 0.669 0.202
O 0.461 0.303 0.353
O 0.911 0.724 0.206
Tl has 3 or 6 O at 2.36–2.84 Å; Ag has 3 or 6 O at 2.30–2.73 Å; As has 6 O at 1.79–1.87 Å; Au has 2 O at 2.01–2.04 Å; Tl–Ag contacts of 2.63–2.66 Å.
Volume 13.90 Å³/atom. Energy 0.0 meV/atom.

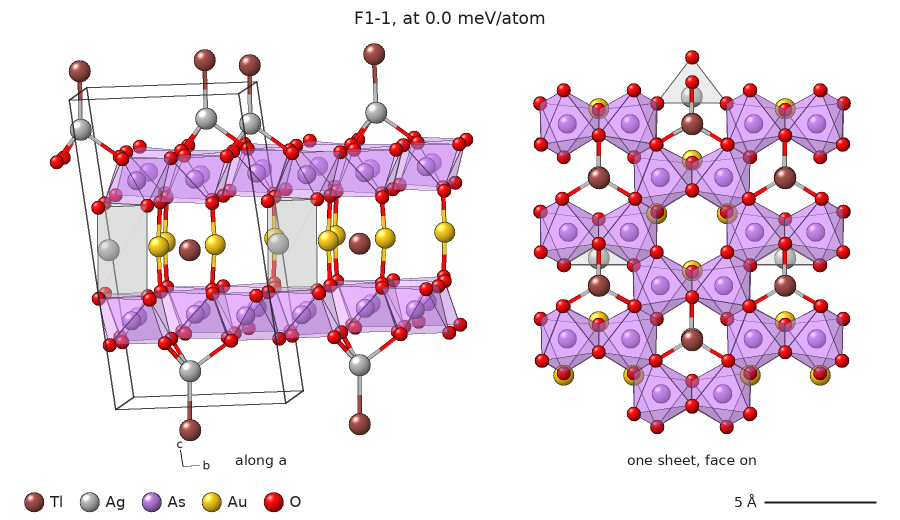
F1-1, at 0.0 meV/atom, seen along a (left) and as one sheet, face on (right), with its conventional cell outlined. Polyhedra are drawn round Ag and As where four to nine neighbours enclose it, and the bonds of Tl are left out.

The special quasirandom structure of F1, relaxed:
P1; a 8.397, b 8.404, c 14.487, α 90.8, β 106.0, γ 119.8
Tl 0.801 0.335 0.095
Tl 0.260 0.935 0.497
Tl 0.610 0.277 0.498
Tl 0.333 0.622 0.906
Ag 0.838 0.037 0.497
Ag 0.464 0.667 0.096
Ag 0.096 0.489 0.534
Ag 0.993 0.948 0.901
As 0.910 0.734 0.269
As 0.912 0.066 0.272
As 0.243 0.394 0.274
As 0.242 0.735 0.269
As 0.572 0.063 0.267
As 0.572 0.395 0.269
As 0.878 0.224 0.728
As 0.877 0.553 0.727
As 0.218 0.896 0.728
As 0.211 0.221 0.724
As 0.544 0.553 0.721
As 0.548 0.897 0.727
Au 0.135 0.008 0.107
Au 0.852 0.685 0.499
Au 0.474 0.684 0.497
Au 0.638 0.332 0.920
O 0.056 0.770 0.189
O 0.782 0.834 0.196
O 0.081 0.675 0.341
O 0.752 0.632 0.349
O 0.731 0.503 0.197
O 0.041 0.965 0.342
O 0.401 0.454 0.199
O 0.120 0.501 0.200
O 0.414 0.335 0.343
O 0.084 0.296 0.346
O 0.059 0.171 0.192
O 0.375 0.633 0.349
O 0.734 0.117 0.195
O 0.454 0.169 0.188
O 0.747 0.007 0.343
O 0.413 0.966 0.341
O 0.399 0.831 0.195
O 0.704 0.296 0.340
O 0.625 0.074 0.653
O 0.245 0.071 0.652
O 0.134 0.327 0.800
O 0.801 0.042 0.801
O 0.290 0.783 0.653
O 0.853 0.379 0.803
O 0.955 0.737 0.648
O 0.575 0.738 0.645
O 0.467 0.994 0.803
O 0.130 0.713 0.799
O 0.624 0.448 0.650
O 0.182 0.045 0.801
O 0.289 0.402 0.650
O 0.919 0.408 0.654
O 0.798 0.663 0.797
O 0.466 0.378 0.799
O 0.955 0.116 0.652
O 0.516 0.709 0.795
Tl has 3 or 6 O at 2.29–2.90 Å; Ag has 2 or 3 O at 2.12–2.48 Å; As has 6 O at 1.80–1.92 Å; Au has 1 to 3 O at 2.03–2.25 Å; Tl–Ag contacts of 2.61 Å; Tl–Au contacts of 2.52 Å.
Volume 13.97 Å³/atom. Energy +65.2 meV/atom.

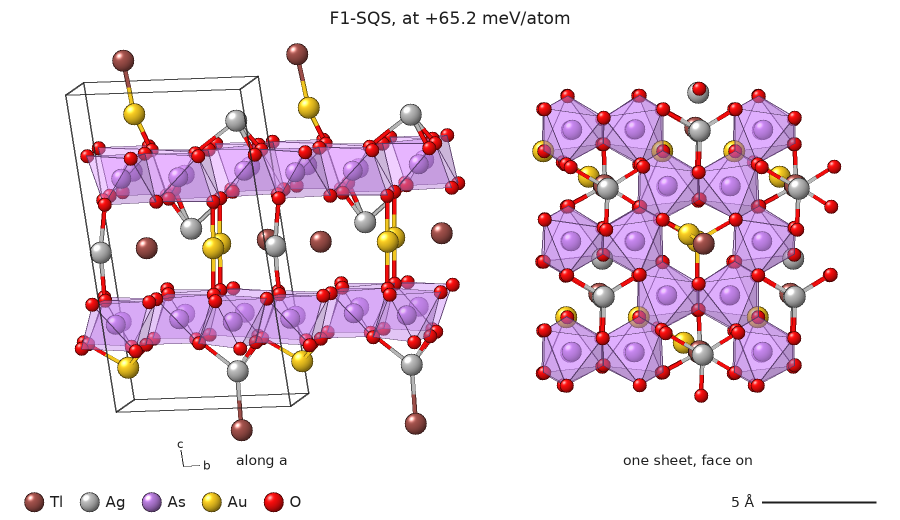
F1-SQS, at +65.2 meV/atom, seen along a (left) and as one sheet, face on (right), with its conventional cell outlined. Polyhedra are drawn round As, and the bonds of Tl are left out.

## Framework F2

Framework F2 was taken from state S34. In its cell of 60 atoms, Ag, Au and Tl share sites, which gives 34650 arrangements. With the shared sites taken as alike it has space group P1, and 1 symmetry operations map the cell on itself. 799 distinct ones were relaxed. A lattice cluster expansion proposed most of them, by importance sampling, but every energy is the potential's own. In 640 the atoms left the framework as they relaxed.

At 300 K, kT = 0.02585 eV. For F2, the 10 largest terms g exp(−ΔE/kT), with ΔE in eV for the cell of 60 atoms above its lowest ordering, and g the number of arrangements that an ordering stands for:
1 × exp(−0.0000/0.02585) = 1
1 × exp(−0.0018/0.02585) = 0.9327
1 × exp(−0.0266/0.02585) = 0.3577
1 × exp(−0.0600/0.02585) = 0.09818
1 × exp(−0.0642/0.02585) = 0.08346
4.228 × exp(−0.1544/0.02585) = 0.01076
1 × exp(−0.1236/0.02585) = 0.008387
1 × exp(−0.1237/0.02585) = 0.008348
1 × exp(−0.1305/0.02585) = 0.006422
1 × exp(−0.1450/0.02585) = 0.003671
The other 789 orderings add 0.007094.
Z = 2.517, so F = −kT ln Z = -0.0239 eV for the cell, or -0.40 meV/atom. The mean ΔE is 0.0115 eV, so S = ln Z + ⟨ΔE⟩/kT = 0.923 + 0.445 = 1.368 k for the cell, against ln 34650 = 10.453 k for a random arrangement.

At 900 K, kT = 0.07756 eV. For F2, the 10 largest terms g exp(−ΔE/kT), with ΔE in eV for the cell of 60 atoms above its lowest ordering, and g the number of arrangements that an ordering stands for:
1 × exp(−0.0000/0.07756) = 1
1 × exp(−0.0018/0.07756) = 0.9771
1 × exp(−0.0266/0.07756) = 0.7098
4.228 × exp(−0.1544/0.07756) = 0.5772
1 × exp(−0.0600/0.07756) = 0.4613
1 × exp(−0.0642/0.07756) = 0.437
4.156 × exp(−0.2088/0.07756) = 0.2815
1 × exp(−0.1236/0.07756) = 0.2032
1 × exp(−0.1237/0.07756) = 0.2029
1 × exp(−0.1305/0.07756) = 0.1859
The other 789 orderings add 1.51.
Z = 6.546, so F = −kT ln Z = -0.1457 eV for the cell, or -2.43 meV/atom. The mean ΔE is 0.0984 eV, so S = ln Z + ⟨ΔE⟩/kT = 1.879 + 1.268 = 3.147 k for the cell, against ln 34650 = 10.453 k for a random arrangement.

For F2 against temperature: the mean energy and the free energy of the arrangements (meV/atom above the lowest state, without vibrations), their entropy and heat capacity (k per atom), the lowest ordering's share, and the Warren–Cowley parameters of nearest shared sites (Ag-Au, Ag-Tl, Au-Tl), which are negative where unlike neighbours are commoner than by chance. Where the atoms' sizes differ much, that shell can miss the longer bonds, and since the parameters are normalised by the overall composition they can then pass their usual bounds. An ordering's symmetry copies count as arrangements here. A random arrangement's entropy is 0.174 k per atom.
100 K: E 0.0, F -0.1, S 0.013, C 0.004, lowest 54%, α -0.12 -0.50 0.25; 100% has left the framework
200 K: E +0.1, F -0.2, S 0.018, C 0.009, lowest 46%, α -0.12 -0.50 0.25; 100% has left the framework
300 K: E +0.2, F -0.4, S 0.023, C 0.016, lowest 40%, α -0.13 -0.50 0.26; 99% has left the framework
450 K: E +0.5, F -0.7, S 0.032, C 0.028, lowest 31%, α -0.14 -0.47 0.30; 93% has left the framework; 3.3% rests on samples worth 2 independent ones
600 K: E +0.9, F -1.2, S 0.040, C 0.032, lowest 24%, α -0.15 -0.44 0.35; 84% has left the framework; 7.9% rests on samples worth 2 independent ones
750 K: E +1.3, F -1.8, S 0.047, C 0.030, lowest 19%, α -0.17 -0.41 0.40; 75% has left the framework; 13% rests on samples worth 2 independent ones
900 K: E +1.7, F -2.4, S 0.052, C 0.027, lowest 15%, α -0.18 -0.38 0.44; 68% has left the framework; 16% rests on samples worth 3 independent ones
1050 K: E +2.0, F -3.1, S 0.056, C 0.026, lowest 13%, α -0.19 -0.35 0.47; 62% has left the framework; 19% rests on samples worth 3 independent ones
1200 K: E +2.3, F -3.9, S 0.060, C 0.026, lowest 10%, α -0.20 -0.33 0.49; 57% has left the framework; 22% rests on samples worth 3 independent ones
1500 K: E +3.0, F -5.5, S 0.066, C 0.030, lowest 7.7%, α -0.22 -0.30 0.51; 51% has left the framework; 26% rests on samples worth 4 independent ones
1800 K: E +3.9, F -7.3, S 0.072, C 0.035, lowest 5.9%, α -0.24 -0.27 0.51; 47% has left the framework; 29% rests on samples worth 5 independent ones

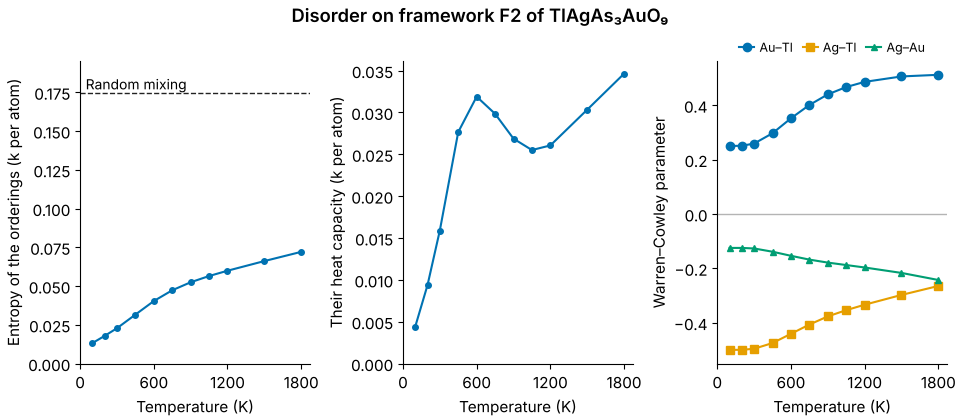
The orderings of framework F2 in equilibrium, without vibrations. Their entropy is 0.023 k per atom at 300 K and 0.052 at 900 K, against 0.174 for random mixing. A negative Warren–Cowley parameter means that unlike neighbours are commoner than by chance; up to 100% of the weight is on orderings that left the framework.

The lowest ordering of F2:
P1; a 8.387, b 8.398, c 14.491, α 73.2, β 89.9, γ 60.0
Tl 0.843 0.730 0.092
Tl 0.444 0.523 0.912
Tl 0.646 0.121 0.496
Tl 0.110 0.190 0.907
Ag 0.179 0.060 0.100
Ag 0.516 0.385 0.105
Ag 0.775 0.860 0.897
Ag 0.392 0.627 0.497
As 0.906 0.942 0.277
As 0.237 0.613 0.275
As 0.242 0.272 0.276
As 0.567 0.942 0.277
As 0.565 0.613 0.275
As 0.901 0.272 0.276
As 0.712 0.316 0.723
As 0.047 0.977 0.722
As 0.051 0.647 0.721
As 0.383 0.316 0.723
As 0.387 0.977 0.722
As 0.713 0.647 0.721
Au 0.221 0.348 0.499
Au 0.856 0.701 0.499
Au 0.844 0.348 0.499
Au 0.198 0.018 0.499
O 0.677 0.062 0.203
O 0.004 0.784 0.201
O 0.510 0.768 0.349
O 0.805 0.806 0.352
O 0.955 0.121 0.199
O 0.802 0.435 0.351
O 0.007 0.401 0.206
O 0.339 0.121 0.199
O 0.846 0.100 0.350
O 0.140 0.135 0.350
O 0.285 0.455 0.202
O 0.137 0.768 0.349
O 0.339 0.737 0.197
O 0.676 0.456 0.202
O 0.177 0.435 0.351
O 0.466 0.482 0.350
O 0.628 0.784 0.201
O 0.469 0.100 0.350
O 0.564 0.284 0.650
O 0.899 0.239 0.647
O 0.535 0.342 0.801
O 0.821 0.390 0.798
O 0.608 0.569 0.649
O 0.870 0.061 0.797
O 0.901 0.610 0.647
O 0.234 0.569 0.649
O 0.870 0.670 0.795
O 0.155 0.722 0.799
O 0.944 0.902 0.649
O 0.200 0.390 0.798
O 0.236 0.939 0.648
O 0.566 0.902 0.649
O 0.200 0.011 0.793
O 0.480 0.061 0.797
O 0.274 0.239 0.648
O 0.534 0.722 0.799
Tl has 3 or 6 O at 2.36–2.84 Å; Ag has 3 or 6 O at 2.30–2.73 Å; As has 6 O at 1.79–1.87 Å; Au has 2 O at 2.01–2.04 Å; Tl–Ag contacts of 2.63–2.66 Å.
Volume 13.90 Å³/atom. Energy 0.0 meV/atom.

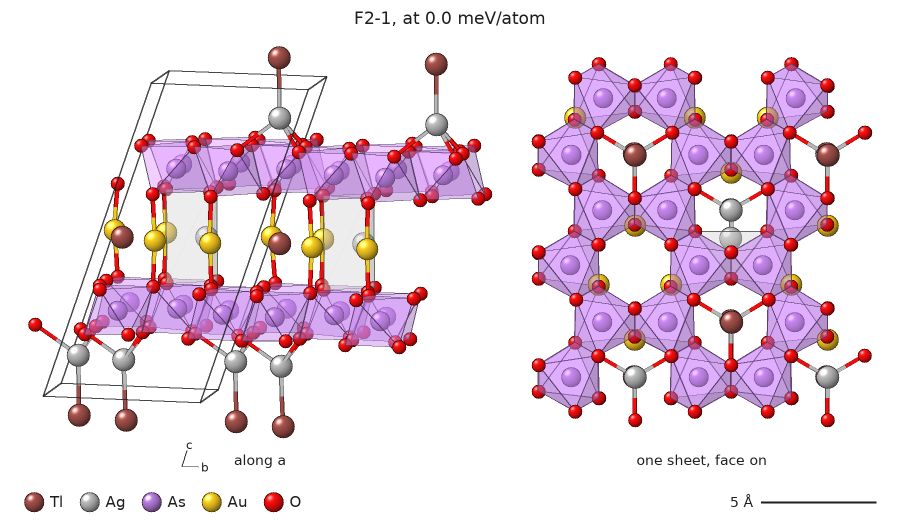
F2-1, at 0.0 meV/atom, seen along a (left) and as one sheet, face on (right), with its conventional cell outlined. Polyhedra are drawn round Ag and As where four to nine neighbours enclose it, and the bonds of Tl are left out.

The special quasirandom structure of F2, relaxed:
P1; a 8.393, b 8.406, c 13.008, α 99.1, β 95.4, γ 119.8
Tl 0.983 0.693 0.500
Tl 0.138 0.453 0.053
Tl 0.588 0.300 0.498
Tl 0.750 0.482 0.962
Ag 0.419 0.108 0.051
Ag 0.042 0.184 0.499
Ag 0.803 0.866 0.039
Ag 0.362 0.528 0.499
As 0.182 0.198 0.250
As 0.177 0.867 0.246
As 0.846 0.529 0.242
As 0.848 0.204 0.252
As 0.523 0.876 0.256
As 0.521 0.531 0.251
As 0.698 0.079 0.739
As 0.695 0.739 0.747
As 0.362 0.408 0.749
As 0.361 0.080 0.752
As 0.037 0.745 0.760
As 0.026 0.410 0.745
Au 0.709 0.848 0.499
Au 0.439 0.805 0.944
Au 0.390 0.890 0.498
Au 0.079 0.130 0.940
O 0.024 0.242 0.171
O 0.077 0.961 0.163
O 0.673 0.112 0.335
O 0.004 0.153 0.332
O 0.356 0.297 0.167
O 0.637 0.780 0.338
O 0.691 0.580 0.166
O 0.737 0.288 0.163
O 0.339 0.440 0.332
O 0.672 0.482 0.328
O 0.032 0.622 0.163
O 0.288 0.104 0.329
O 0.361 0.907 0.172
O 0.417 0.636 0.180
O 0.997 0.772 0.320
O 0.338 0.823 0.336
O 0.694 0.961 0.172
O 0.959 0.444 0.327
O 0.453 0.956 0.660
O 0.755 0.914 0.660
O 0.596 0.182 0.823
O 0.926 0.235 0.821
O 0.792 0.249 0.659
O 0.648 0.906 0.819
O 0.127 0.295 0.666
O 0.409 0.246 0.669
O 0.262 0.518 0.828
O 0.595 0.577 0.830
O 0.461 0.580 0.666
O 0.325 0.248 0.837
O 0.802 0.633 0.676
O 0.088 0.591 0.673
O 0.929 0.852 0.841
O 0.274 0.911 0.841
O 0.125 0.924 0.683
O 0.981 0.569 0.835
Tl has 3 to 6 O at 2.34–2.93 Å (uncounted ones from 2.99); Ag has 2 or 3 O at 2.12–2.47 Å; As has 6 O at 1.77–1.93 Å; Au has 2 or 3 O at 2.03–2.44 Å; Tl–Au contacts of 2.65 Å.
Volume 12.84 Å³/atom. Energy +59.3 meV/atom.

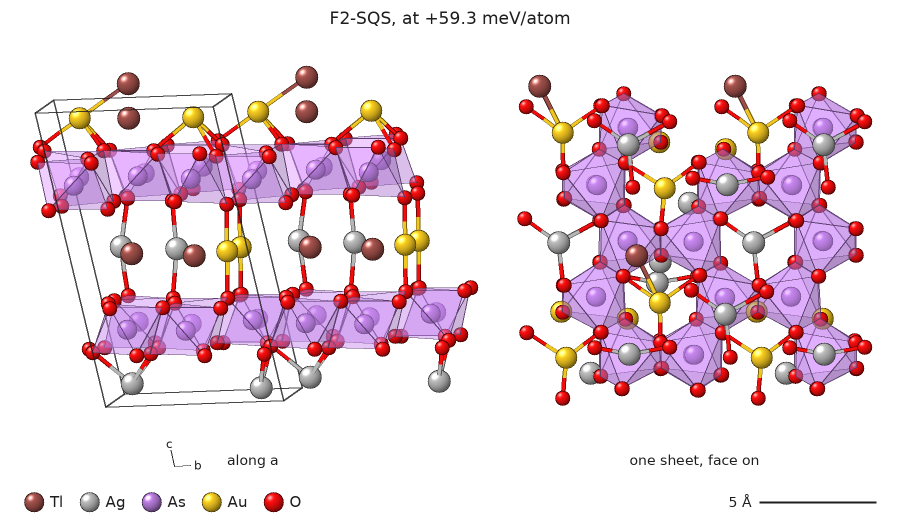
F2-SQS, at +59.3 meV/atom, seen along a (left) and as one sheet, face on (right), with its conventional cell outlined. Polyhedra are drawn round As, and the bonds of Tl are left out.

## Framework F3

Framework F3 was taken from state S45. In its cell of 30 atoms, Ag, Au and Tl share sites, which gives 90 arrangements. With the shared sites taken as alike it has space group C2/m, and 4 symmetry operations map the cell on itself. Symmetry leaves 30 distinct ones, and all were relaxed. In 19 the atoms left the framework as they relaxed.

At 300 K, kT = 0.02585 eV. For F3, the 10 largest terms g exp(−ΔE/kT), with ΔE in eV for the cell of 30 atoms above its lowest ordering, and g the number of arrangements that an ordering stands for:
1 × exp(−0.0000/0.02585) = 1
4 × exp(−0.0832/0.02585) = 0.1603
4 × exp(−0.2123/0.02585) = 0.001084
1 × exp(−0.2071/0.02585) = 0.0003312
4 × exp(−0.4419/0.02585) = 1.51e-07
2 × exp(−0.5084/0.02585) = 5.763e-09
4 × exp(−0.5791/0.02585) = 7.469e-10
4 × exp(−0.6323/0.02585) = 9.566e-11
4 × exp(−0.6350/0.02585) = 8.617e-11
4 × exp(−0.6482/0.02585) = 5.16e-11
The other 20 orderings add 2.099e-11.
Z = 1.162, so F = −kT ln Z = -0.0039 eV for the cell, or -0.13 meV/atom. The mean ΔE is 0.0117 eV, so S = ln Z + ⟨ΔE⟩/kT = 0.150 + 0.454 = 0.604 k for the cell, against ln 90 = 4.500 k for a random arrangement.

At 900 K, kT = 0.07756 eV. For F3, the 10 largest terms g exp(−ΔE/kT), with ΔE in eV for the cell of 30 atoms above its lowest ordering, and g the number of arrangements that an ordering stands for:
4 × exp(−0.0832/0.07756) = 1.369
1 × exp(−0.0000/0.07756) = 1
4 × exp(−0.2123/0.07756) = 0.2588
1 × exp(−0.2071/0.07756) = 0.06918
4 × exp(−0.4419/0.07756) = 0.01342
2 × exp(−0.5084/0.07756) = 0.002846
4 × exp(−0.5791/0.07756) = 0.002286
4 × exp(−0.6323/0.07756) = 0.001152
4 × exp(−0.6350/0.07756) = 0.001113
4 × exp(−0.6482/0.07756) = 0.0009381
The other 20 orderings add 0.0008562.
Z = 2.72, so F = −kT ln Z = -0.0776 eV for the cell, or -2.59 meV/atom. The mean ΔE is 0.0715 eV, so S = ln Z + ⟨ΔE⟩/kT = 1.000 + 0.922 = 1.923 k for the cell, against ln 90 = 4.500 k for a random arrangement.

For F3 against temperature: the mean energy and the free energy of the arrangements (meV/atom above the lowest state, without vibrations), their entropy and heat capacity (k per atom), the lowest ordering's share, and the Warren–Cowley parameters of nearest shared sites (Ag-Au, Ag-Tl, Au-Tl), which are negative where unlike neighbours are commoner than by chance. Where the atoms' sizes differ much, that shell can miss the longer bonds, and since the parameters are normalised by the overall composition they can then pass their usual bounds. An ordering's symmetry copies count as arrangements here. A random arrangement's entropy is 0.150 k per atom.
100 K: E +4.8, F +4.8, S 0.000, C 0.001, lowest 100%, α -0.64 -0.64 0.18
200 K: E +4.9, F +4.8, S 0.006, C 0.023, lowest 97%, α -0.62 -0.62 0.17
300 K: E +5.2, F +4.7, S 0.020, C 0.043, lowest 86%, α -0.58 -0.58 0.12
450 K: E +5.8, F +4.3, S 0.038, C 0.044, lowest 67%, α -0.50 -0.50 0.05; 1.1% has left the framework
600 K: E +6.3, F +3.7, S 0.050, C 0.038, lowest 53%, α -0.45 -0.44 -0.01; 3.5% has left the framework
750 K: E +6.7, F +3.0, S 0.058, C 0.034, lowest 43%, α -0.41 -0.40 -0.06; 6.6% has left the framework
900 K: E +7.2, F +2.2, S 0.064, C 0.033, lowest 37%, α -0.39 -0.37 -0.09; 10% has left the framework
1050 K: E +7.6, F +1.3, S 0.069, C 0.034, lowest 32%, α -0.37 -0.34 -0.11; 13% has left the framework
1200 K: E +8.1, F +0.4, S 0.074, C 0.037, lowest 28%, α -0.36 -0.33 -0.13; 16% has left the framework
1500 K: E +9.1, F -1.6, S 0.083, C 0.044, lowest 23%, α -0.34 -0.30 -0.15; 21% has left the framework
1800 K: E +10.3, F -3.9, S 0.092, C 0.050, lowest 19%, α -0.33 -0.28 -0.17; 25% has left the framework

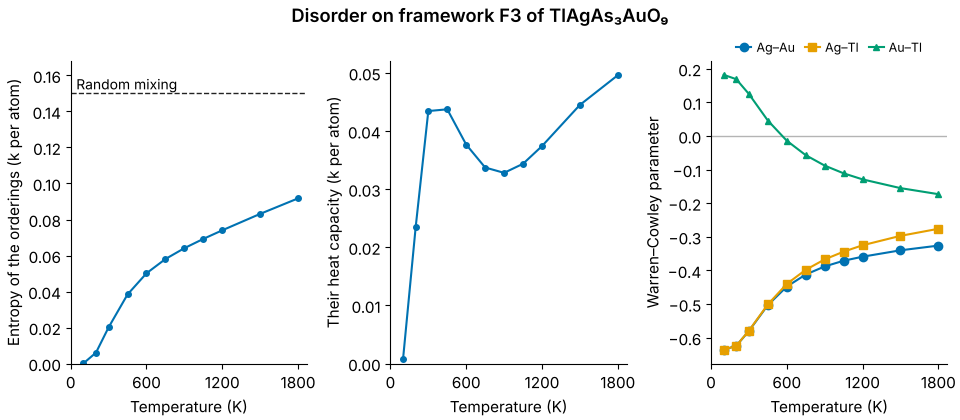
The orderings of framework F3 in equilibrium, without vibrations. Their entropy is 0.020 k per atom at 300 K and 0.064 at 900 K, against 0.150 for random mixing. A negative Warren–Cowley parameter means that unlike neighbours are commoner than by chance; up to 25% of the weight is on orderings that left the framework.

The lowest ordering of F3:
C2/m; a 12.727, b 8.413, c 8.548, α 90.0, β 123.6, γ 90.0
Tl 4i 0.361 0.500 0.249
Ag 4h 0.000 0.680 0.500
As 8j 0.168 0.169 0.329
As 4g 0.000 0.675 0.000
Au 4i 0.665 0.000 0.839
O 8j 0.999 0.188 0.160
O 8j 0.836 0.694 0.507
O 4i 0.199 0.000 0.215
O 8j 0.330 0.188 0.828
O 4i 0.527 0.000 0.890
O 4i 0.145 0.000 0.436
Tl has 6 O at 2.67–3.04 Å; Ag has 2 O at 2.12 Å; As has 6 O at 1.80–1.88 Å; Au has 2 O at 2.02–2.03 Å.
Volume 12.71 Å³/atom. Energy +4.8 meV/atom.

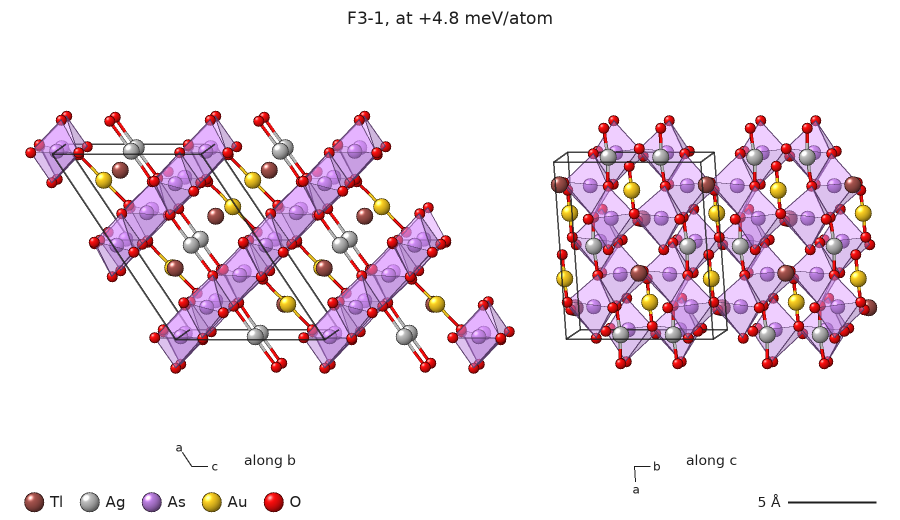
F3-1, at +4.8 meV/atom, seen along b (left) and along c (right), with its conventional cell outlined. Polyhedra are drawn round As, and the bonds of Tl are left out.

The special quasirandom structure of F3, relaxed:
P1; a 7.053, b 8.168, c 8.398, α 114.1, β 96.8, γ 113.7
Tl 0.717 0.248 0.500
Tl 0.261 0.812 0.945
Ag 0.093 0.618 0.481
Ag 0.835 0.283 0.074
As 0.007 0.003 0.329
As 0.011 0.010 0.664
As 0.352 0.343 0.001
As 0.330 0.345 0.333
As 0.662 0.677 0.670
As 0.682 0.668 0.997
Au 0.392 0.818 0.311
Au 0.515 0.020 0.699
O 0.977 0.808 0.106
O 0.010 0.160 0.559
O 0.033 0.208 0.270
O 0.961 0.807 0.717
O 0.015 0.849 0.439
O 0.055 0.206 0.889
O 0.314 0.134 0.772
O 0.317 0.494 0.219
O 0.387 0.532 0.935
O 0.301 0.142 0.388
O 0.355 0.197 0.112
O 0.359 0.541 0.559
O 0.629 0.492 0.440
O 0.665 0.827 0.896
O 0.700 0.886 0.615
O 0.650 0.467 0.059
O 0.689 0.522 0.767
O 0.709 0.864 0.223
Tl has 4 or 5 O at 2.50–2.89 Å; Ag has 3 O at 2.31–2.50 Å; As has 6 O at 1.78–1.91 Å; Au has 2 O at 2.01–2.38 Å.
Volume 12.70 Å³/atom. Energy +73.4 meV/atom.

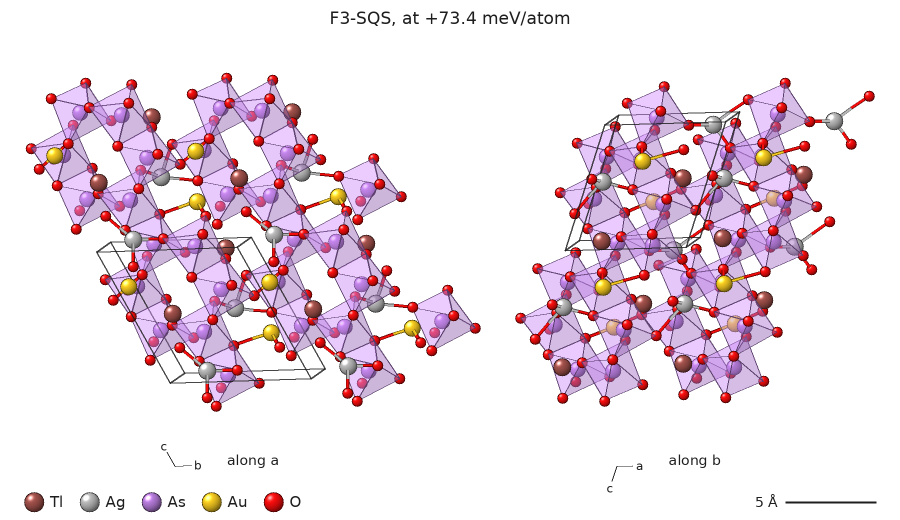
F3-SQS, at +73.4 meV/atom, seen along a (left) and along b (right), with its conventional cell outlined. Polyhedra are drawn round As, and the bonds of Tl are left out.

## Framework F4

Framework F4 was taken from state S2362. In its cell of 60 atoms, Ag, Au and Tl share sites, which gives 34650 arrangements. With the shared sites taken as alike it has space group P1, and 2 symmetry operations map the cell on itself. 859 distinct ones were relaxed. A lattice cluster expansion proposed most of them, by importance sampling, but every energy is the potential's own. In 549 the atoms left the framework as they relaxed.

At 300 K, kT = 0.02585 eV. For F4, the 10 largest terms g exp(−ΔE/kT), with ΔE in eV for the cell of 60 atoms above its lowest ordering, and g the number of arrangements that an ordering stands for:
2 × exp(−0.0000/0.02585) = 2
2 × exp(−0.1731/0.02585) = 0.002472
2 × exp(−0.1974/0.02585) = 0.0009657
2 × exp(−0.2148/0.02585) = 0.0004927
1 × exp(−0.2275/0.02585) = 0.0001506
1 × exp(−0.2359/0.02585) = 0.0001088
2 × exp(−0.3389/0.02585) = 4.047e-06
1 × exp(−0.3476/0.02585) = 1.448e-06
2 × exp(−0.3976/0.02585) = 4.181e-07
2 × exp(−0.3977/0.02585) = 4.172e-07
The other 849 orderings add 5.415e-07.
Z = 2.004, so F = −kT ln Z = -0.0180 eV for the cell, or -0.30 meV/atom. The mean ΔE is 0.0004 eV, so S = ln Z + ⟨ΔE⟩/kT = 0.695 + 0.015 = 0.710 k for the cell, against ln 34650 = 10.453 k for a random arrangement.

At 900 K, kT = 0.07756 eV. For F4, the 10 largest terms g exp(−ΔE/kT), with ΔE in eV for the cell of 60 atoms above its lowest ordering, and g the number of arrangements that an ordering stands for:
2 × exp(−0.0000/0.07756) = 2
2 × exp(−0.1731/0.07756) = 0.2146
2 × exp(−0.1974/0.07756) = 0.1569
2 × exp(−0.2148/0.07756) = 0.1254
1 × exp(−0.2275/0.07756) = 0.0532
1 × exp(−0.2359/0.07756) = 0.04774
2 × exp(−0.3389/0.07756) = 0.0253
2 × exp(−0.3976/0.07756) = 0.01187
2 × exp(−0.3977/0.07756) = 0.01186
1 × exp(−0.3476/0.07756) = 0.01131
The other 849 orderings add 0.0506.
Z = 2.709, so F = −kT ln Z = -0.0773 eV for the cell, or -1.29 meV/atom. The mean ΔE is 0.0617 eV, so S = ln Z + ⟨ΔE⟩/kT = 0.997 + 0.795 = 1.792 k for the cell, against ln 34650 = 10.453 k for a random arrangement.

For F4 against temperature: the mean energy and the free energy of the arrangements (meV/atom above the lowest state, without vibrations), their entropy and heat capacity (k per atom), the lowest ordering's share, and the Warren–Cowley parameters of nearest shared sites (Ag-Au, Ag-Tl, Au-Tl), which are negative where unlike neighbours are commoner than by chance. Where the atoms' sizes differ much, that shell can miss the longer bonds, and since the parameters are normalised by the overall composition they can then pass their usual bounds. An ordering's symmetry copies count as arrangements here. A random arrangement's entropy is 0.174 k per atom.
100 K: E +101.4, F +101.3, S 0.012, C 0.000, lowest 100%, α -0.29 -0.61 0.36; 100% has left the framework
200 K: E +101.4, F +101.2, S 0.012, C 0.000, lowest 100%, α -0.29 -0.61 0.36; 100% has left the framework
300 K: E +101.5, F +101.1, S 0.012, C 0.002, lowest 100%, α -0.28 -0.61 0.36; 100% has left the framework
450 K: E +101.5, F +101.0, S 0.014, C 0.010, lowest 98%, α -0.28 -0.60 0.35; 100% has left the framework
600 K: E +101.7, F +100.8, S 0.018, C 0.020, lowest 92%, α -0.27 -0.57 0.32; 100% has left the framework
750 K: E +102.0, F +100.5, S 0.024, C 0.029, lowest 83%, α -0.26 -0.54 0.28; 100% has left the framework
900 K: E +102.5, F +100.2, S 0.030, C 0.037, lowest 74%, α -0.24 -0.49 0.24; 99% has left the framework
1050 K: E +103.0, F +99.7, S 0.036, C 0.045, lowest 64%, α -0.21 -0.45 0.20; 99% has left the framework
1200 K: E +103.6, F +99.2, S 0.043, C 0.054, lowest 55%, α -0.19 -0.40 0.16; 98% has left the framework; 1.5% rests on samples worth 3 independent ones
1500 K: E +105.2, F +97.9, S 0.057, C 0.069, lowest 39%, α -0.14 -0.32 0.09; 93% has left the framework; 5.0% rests on samples worth 4 independent ones
1800 K: E +107.1, F +96.3, S 0.070, C 0.076, lowest 27%, α -0.10 -0.27 0.04; 87% has left the framework; 11% rests on samples worth 5 independent ones

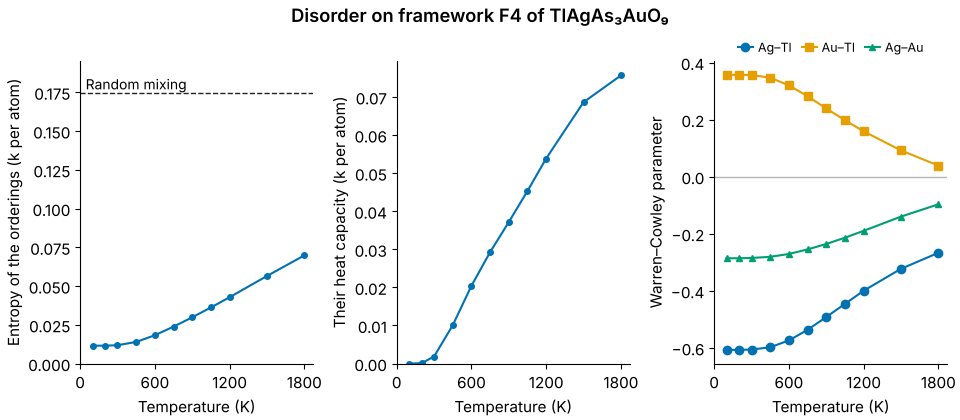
The orderings of framework F4 in equilibrium, without vibrations. Their entropy is 0.012 k per atom at 300 K and 0.030 at 900 K, against 0.174 for random mixing. A negative Warren–Cowley parameter means that unlike neighbours are commoner than by chance; up to 100% of the weight is on orderings that left the framework.

The lowest ordering of F4:
P1; a 7.585, b 10.746, c 12.072, α 96.2, β 98.1, γ 106.3
Tl 0.209 0.806 0.010
Tl 0.134 0.923 0.339
Tl 0.775 0.289 0.013
Tl 0.710 0.357 0.323
Ag 0.237 0.661 0.343
Ag 0.004 0.028 0.869
Ag 0.372 0.611 0.682
Ag 0.475 0.513 0.956
As 0.542 0.974 0.869
As 0.653 0.882 0.482
As 0.596 0.817 0.211
As 0.425 0.175 0.519
As 0.407 0.205 0.791
As 0.364 0.141 0.131
As 0.059 0.486 0.865
As 0.222 0.382 0.443
As 0.204 0.380 0.180
As 0.810 0.653 0.526
As 0.821 0.668 0.803
As 0.838 0.634 0.150
Au 0.017 0.104 0.638
Au 0.258 0.829 0.645
Au 0.888 0.111 0.304
Au 0.862 0.338 0.620
O 0.377 0.062 0.850
O 0.625 0.784 0.349
O 0.482 0.884 0.968
O 0.376 0.817 0.183
O 0.020 0.764 0.533
O 0.007 0.801 0.849
O 0.579 0.168 0.100
O 0.498 0.186 0.673
O 0.367 0.132 0.266
O 0.372 0.337 0.536
O 0.315 0.290 0.101
O 0.195 0.224 0.773
O 0.466 0.928 0.481
O 0.238 0.537 0.488
O 0.521 0.893 0.740
O 0.242 0.613 0.931
O 0.768 0.943 0.193
O 0.199 0.018 0.044
O 0.863 0.539 0.866
O 0.313 0.375 0.318
O 0.015 0.358 0.934
O 0.979 0.297 0.165
O 0.645 0.235 0.495
O 0.557 0.325 0.885
O 0.956 0.738 0.074
O 0.814 0.606 0.666
O 0.928 0.653 0.286
O 0.669 0.764 0.563
O 0.627 0.680 0.140
O 0.615 0.669 0.829
O 0.004 0.280 0.418
O 0.862 0.992 0.495
O 0.091 0.454 0.732
O 0.749 0.089 0.909
O 0.257 0.534 0.165
O 0.738 0.479 0.087
Tl has 6 or 7 O at 2.15–3.16 Å (uncounted ones from 3.26); Ag has 3 to 5 O at 2.27–2.68 Å; As has 3 or 4 O at 1.63–1.89 Å; Au has 2 O at 1.99–2.05 Å.
Volume 15.39 Å³/atom. Energy +101.4 meV/atom.

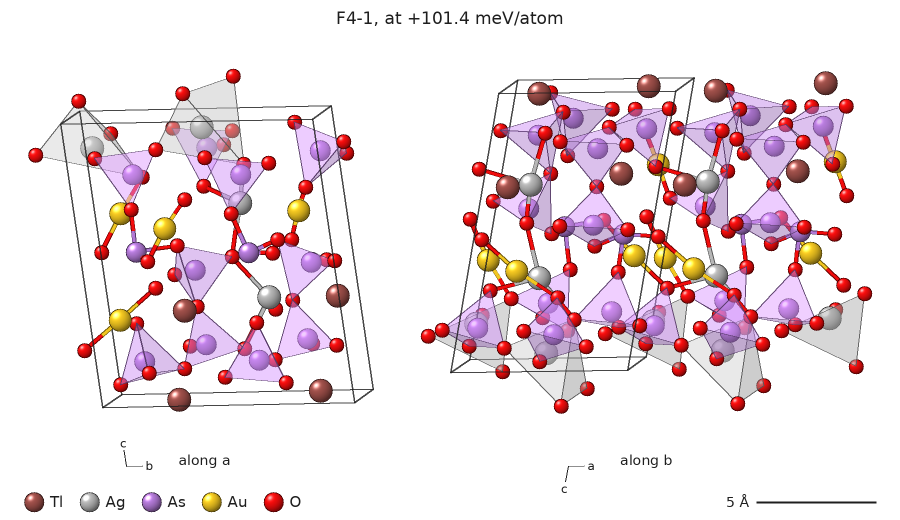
F4-1, at +101.4 meV/atom, seen along a (left) and along b (right), with its conventional cell outlined. Polyhedra are drawn round Ag and As where four to nine neighbours enclose it, and the bonds of Tl are left out.

The special quasirandom structure of F4, relaxed:
P1; a 8.333, b 9.166, c 12.915, α 80.1, β 77.2, γ 71.8
Tl 0.049 0.937 0.691
Tl 0.304 0.271 0.059
Tl 0.319 0.300 0.645
Tl 0.713 0.841 0.633
Ag 0.116 0.237 0.332
Ag 0.897 0.026 0.446
Ag 0.759 0.778 0.028
Ag 0.732 0.739 0.295
As 0.098 0.581 0.867
As 0.059 0.603 0.445
As 0.187 0.597 0.189
As 0.821 0.382 0.567
As 0.839 0.450 0.801
As 0.846 0.397 0.152
As 0.606 0.099 0.859
As 0.513 0.120 0.413
As 0.692 0.110 0.175
As 0.313 0.865 0.414
As 0.353 0.926 0.832
As 0.342 0.891 0.158
Au 0.968 0.059 0.909
Au 0.443 0.574 0.666
Au 0.489 0.563 0.895
Au 0.492 0.504 0.312
O 0.022 0.426 0.853
O 0.222 0.573 0.324
O 0.222 0.505 0.959
O 0.346 0.454 0.138
O 0.155 0.004 0.477
O 0.200 0.092 0.856
O 0.817 0.532 0.049
O 0.930 0.380 0.681
O 0.751 0.440 0.277
O 0.607 0.113 0.514
O 0.758 0.269 0.112
O 0.701 0.360 0.879
O 0.983 0.442 0.460
O 0.333 0.257 0.409
O 0.198 0.620 0.742
O 0.433 0.243 0.897
O 0.989 0.607 0.190
O 0.049 0.291 0.162
O 0.537 0.932 0.871
O 0.683 0.134 0.308
O 0.729 0.030 0.957
O 0.830 0.943 0.153
O 0.674 0.559 0.575
O 0.720 0.635 0.797
O 0.289 0.032 0.063
O 0.399 0.909 0.701
O 0.250 0.949 0.282
O 0.165 0.594 0.538
O 0.225 0.772 0.141
O 0.306 0.772 0.909
O 0.500 0.938 0.400
O 0.912 0.761 0.411
O 0.699 0.125 0.734
O 0.945 0.744 0.889
O 0.488 0.136 0.166
O 0.545 0.789 0.157
Tl has 4 to 9 O at 2.15–3.43 Å (uncounted ones from 3.06); Ag has 3 to 6 O at 2.09–2.74 Å (uncounted ones from 2.65); As has 3 or 4 O at 1.62–1.89 Å; Au has 2 or 4 O at 2.00–2.39 Å.
Volume 15.14 Å³/atom. Energy +146.3 meV/atom.

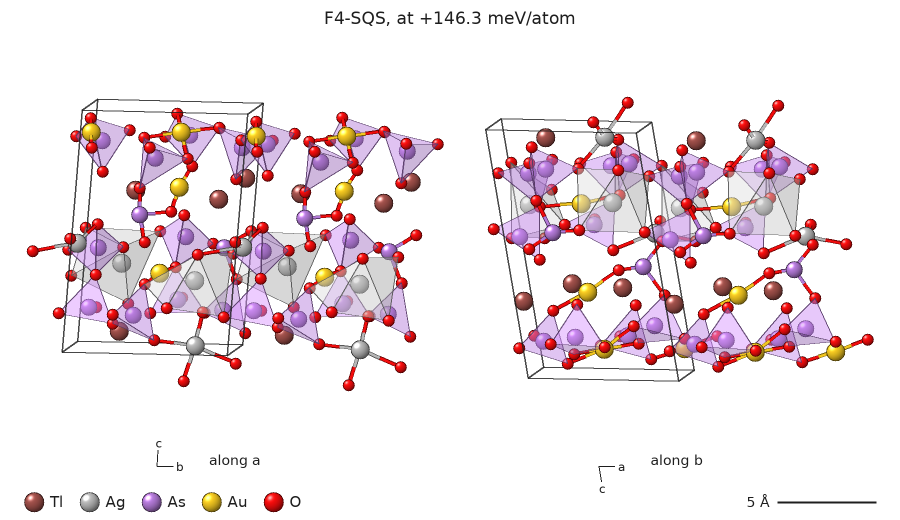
F4-SQS, at +146.3 meV/atom, seen along a (left) and along b (right), with its conventional cell outlined. Polyhedra are drawn round Ag and As where four to nine neighbours enclose it, and the bonds of Tl are left out.

## Competing phases

218 phases of these elements were relaxed in the same potential. They are known or predicted structures, some with an element swapped. The lowest mixture of them with the composition TlAgAs3AuO9, by shares of the atoms, with formation energies in eV per atom:
0.0667 of Au (Fm-3m), 0.0000
0.3333 of AgAsO3 (R-3), -1.0544
0.6000 of TlAs2O6 (P-31m), -1.3083
The mixture's formation energy is -1.1365 and that of the lowest state of TlAgAs3AuO9 is -1.0779 eV per atom, so the crystal lies 58.5 meV/atom above the mixture at 0 K, without zero-point energy. At 0 K in this potential, TlAgAs3AuO9 is unstable against decomposition into Au, AgAsO3 and TlAs2O6. A competing phase that the list lacks would raise that height.

Other phases, with the space group that each started in, its formation energy in eV per atom and its height in meV per atom above that mixture's plane, which isn't unique, as the mixture has fewer phases than elements:
As2O5 (P212121) -1.311, 0
AgAu7 (Fm-3m) -0.027, 0
AgAu8 (I4/mmm) -0.023, 0
As2O5 (P43212) -1.310, 0
As2O5 (P41212) -1.310, 0
AgAu3 (Pm-3m) -0.052, +1
AgAu4 (I4/m) -0.040, +2
AgAu3 (I4/mmm) -0.050, +3
Ag3Au13 (Amm2) -0.036, +4
Ag3Au8 (C2/m) -0.051, +6
Ag3Au7 (C2/m) -0.055, +8
Au (P63/mmc) 0.009, +8
Au (Cmcm) 0.009, +8
Ag2Au7 (P-31m) -0.038, +9
AgAu3 (P63/mmc) -0.043, +10
AgAu5 (Cm) -0.022, +13
AgAu2 (Immm) -0.057, +14
AgAsO3 (Pca21) -1.037, +17
Ag3Au5 (Cmmm) -0.062, +18
Ag2Au5 (C2/c) -0.041, +20
Ag2Au3 (P4/m) -0.063, +22
Ag3Au4 (Immm) -0.064, +27
Ag5Au7 (P-1) -0.061, +28
TlAs3O8 (P-3) -1.294, +30
AgAu (P4/mmm) -0.070, +36
AgAu (Imma) -0.069, +37
AgAs3O8 (C2/m) -1.166, +38
Ag4Au5 (I4/mmm) -0.056, +39
AgAu6 (R-3) 0.011, +41
AsO2 (Pnma) -1.330, +41
AgAsO3 (C2/c) -1.006, +48
AgAs2O6 (P-31m) -1.096, +52
AgAu (R-3m) -0.054, +52
Ag4Au3 (Immm) -0.065, +56
Ag3AsO4 (P-43n) -0.772, +58
Ag3AsO4 (R3c) -0.772, +58
TlAsO3 (R-3) -1.283, +60
AgAsO3 (Fd-3m) -0.994, +60
Ag5Au4 (I4/mmm) -0.056, +62
Ag3AsO4 (C2/c) -0.765, +65
Ag3Au2 (C2/m) -0.062, +65
Tl2Ag3As3O12 (C2/c) -1.031, +67
Tl2As2O7 (P-1) -1.234, +73
Ag5Au3 (I-4m2) -0.059, +73
Ag7Au5 (Pmm2) -0.046, +77
Ag2Au (Immm) -0.060, +82
AsO2 (C2/c) -1.282, +89
TlAsO4 (I41/a) -1.187, +90
Ag7Au3 (C2/m) -0.055, +94
TlAg2AsO4 (I-42m) -0.914, +97
Ag8Au3 (C2/m) -0.053, +101
TlAsO4 (Cmcm) -1.174, +103
Ag5Au2 (C2/c) -0.045, +107
As4O7 (P21/c) -1.303, +107
Ag3Au (I4/mmm) -0.051, +108
Ag3Au (Pm-3m) -0.051, +108
As2O3 (Fd-3m) -1.346, +111
Ag3Au (P63/mmc) -0.045, +114
As2O3 (P21/c) -1.339, +118
As2O3 (P21/c) -1.336, +121
AsO2 (C2/c) -1.248, +123
Ag4Au (I4/m) -0.042, +128
Ag7Au2 (P-31m) -0.036, +129
Ag6Au5 (C2/m) 0.014, +130
TlAsO4 (Pbcn) -1.145, +131
Ag13Au3 (Amm2) -0.036, +137
Ag5Au (Cmmm) -0.034, +142
AsAuO3 (C2/m) -0.856, +156
Ag13Au2 (P-1) -0.026, +157
Ag7Au (Fm-3m) -0.026, +159
AgAsO2 (C2) -0.920, +161
Tl2AgAsO4 (P21/c) -1.027, +164
Ag8Au (I4/mmm) -0.024, +165
TlAsO4 (P3121) -1.111, +166
Ag2AsO4 (Fddd) -0.749, +170
Tl4As2O7 (P-3m1) -1.186, +174
Ag6Au (R-3m) 0.006, +188
AsAuO4 (C2/c) -0.812, +189
Ag2As2O7 (C2/c) -0.848, +197
Ag (Fm-3m) 0.000, +212
Ag (P63/mmc) 0.001, +214
Ag (P63/mmc) 0.004, +216
Tl3AsO4 (P63) -1.149, +222
Ag3As2O8 (P21/c) -0.730, +242
Ag3As2O8 (P-1) -0.727, +246
Ag2As2O7 (P21/c) -0.781, +264
TlAsO2 (Cc) -1.140, +303
AgAsO4 (C2/c) -0.723, +314
Ag3O (P-31m) -0.055, +340
TlAsO2 (P2/c) -1.098, +344
TlAu5 (P6/mmm) 0.079, +355
TlAg8 (I4/mmm) 0.026, +398
Ag2O (Pn-3m) -0.055, +401
Ag2O (Cmce) -0.055, +401
AgAuO2 (P21/c) -0.113, +412
TlAgO2 (R-3m) -0.526, +413
TlAgO2 (P63/mmc) -0.526, +413
Ag2O (Ibam) -0.036, +420
TlAg7 (Fm-3m) 0.033, +425
Tl2Au7 (R-3m) 0.063, +430
AgAuO2 (Pmna) -0.094, +432
Tl2O3 (Ia-3) -0.791, +438
Tl2O3 (R-3c) -0.774, +455
Tl2O3 (Pbca) -0.771, +458
TlAuO2 (R-3m) -0.427, +460
TlAuO2 (P63/mmc) -0.426, +460
Tl2Ag5O6 (P-31m) -0.307, +466
TlAu3O6 (C2/m) -0.266, +467
TlAu3 (C2/m) 0.055, +469
AgAuO2 (Pmmm) -0.049, +476
Ag8As (I4/mmm) 0.042, +478
TlAu3 (Pmmn) 0.083, +496
Ag2O (P-3m1) 0.062, +518
AuO (C2/c) 0.049, +521
AuO (P21/c) 0.049, +522
AgAu2O4 (I41/a) -0.046, +524
Ag13As2 (P-1) 0.050, +531
Au2O3 (Fdd2) -0.025, +542
Ag4O3 (I41/amd) 0.021, +547
AuO (I41/a) 0.075, +548
Ag4O3 (P4/mmm) 0.040, +567
AgO (P21/c) 0.000, +579
AgO (I41/a) 0.003, +582
TlAu2 (Fd-3m) 0.035, +587
Au3O4 (P21/c) 0.062, +602
TlAu2 (P63/mmc) 0.051, +603
AgO (C2/c) 0.040, +618
AgO (Cccm) 0.040, +618
TlO (Aem2) -0.667, +633
Tl4O3 (P21/m) -0.671, +679
Tl3Au5 (P-1) 0.067, +688
Tl2Au3 (Fdd2) 0.064, +726
Ag3O4 (P21/c) 0.097, +728
Tl2Au3 (P-3m1) 0.096, +758
Tl3Au4 (P21/m) 0.071, +780
Ag2O3 (Fdd2) 0.132, +784
Tl6Au7 (R-3m) 0.040, +804
Tl5Au6 (Cmmm) 0.078, +830
Tl2AsAu4 (C2/m) 0.042, +833
Tl2O (R-3m) -0.569, +849
Tl2O (C2/m) -0.569, +849
TlAu (P21/m) 0.033, +860
TlAu (P63/mmc) 0.043, +871
TlAu (Pnma) 0.051, +878
TlAu (Pnma) 0.051, +879
O2 (C2/m) 0.000, +945
O2 (P41212) 0.003, +948
Tl6AuO2 (C2/m) -0.341, +972
Tl5Au4 (C2/m) 0.064, +984
Tl4Au3 (P-3) 0.040, +986
Tl7Au5 (Cm) 0.065, +1030
Tl3Au2 (Pnma) 0.070, +1063
Tl5Au3 (Pbam) 0.063, +1097
Tl7Au4 (P-6m2) 0.049, +1102
Tl2Au (I4/mcm) 0.010, +1113
Tl2Au (C2/m) 0.022, +1125
Tl2Au (Fm-3m) 0.028, +1131
Tl2Au (I4/mcm) 0.050, +1154
Tl7Au3 (Im-3m) 0.038, +1196
Tl3As2Au3 (Pnma) 0.042, +1218
Tl4O (P-3m1) -0.294, +1218
Tl5Au2 (C2/c) 0.040, +1222
AsAu (P42/mmc) 0.122, +1234
Tl3Au (Cmcm) 0.016, +1258
TlAsAu (Pna21) 0.005, +1298
TlAsAu (C2/m) 0.019, +1312
Tl4Au (P4/nbm) 0.020, +1344
As3Au2 (C2/m) 0.048, +1383
Tl5Au (Pnma) 0.022, +1401
Tl2AsAu (R3m) 0.027, +1411
Tl13Au2 (P-1) 0.025, +1459
Tl7Au (R-3m) 0.042, +1490
TlAs2Au (C2/m) -0.034, +1492
Tl8Au (I4/mmm) 0.035, +1506
As2Au (C2/c) 0.029, +1512
As2Au (Pa-3) 0.039, +1522
Tl12Au (Im-3) 0.036, +1564
Tl15Au (P-6m2) 0.030, +1582
AgAs2 (P21/c) 0.068, +1622
Tl (P63/mmc) 0.000, +1655
Tl (Im-3m) 0.000, +1655
Tl (Fm-3m) 0.002, +1657
Tl (P63/mmc) 0.003, +1658
Tl15As (P-6m2) 0.025, +1715
Tl12As (Im-3) 0.032, +1730
Tl8As (Fmmm) 0.026, +1744
Tl13As2 (P-1) 0.025, +1755
Tl5As (C2/m) 0.022, +1772
Tl5As (C2/m) 0.035, +1785
Tl6As (Cmcm) 0.049, +1785
Tl4As (P2/c) 0.039, +1808
Tl7As2 (Im-3m) 0.034, +1816
Tl3As (P21/m) 0.040, +1837
Tl3As (Pmmn) 0.044, +1841
As4Au (P21/c) 0.066, +1846
Ag3As11 (Cm) 0.067, +1860
Tl3As (P63/mmc) 0.065, +1863
Tl2As (C2/m) 0.024, +1868
Tl2As (C2/m) 0.035, +1880
Tl5As2 (C2/c) 0.066, +1884
Tl3As2 (Fdd2) 0.069, +1952
TlAs (C2/m) 0.043, +1983
Tl5As4 (C2/m) 0.078, +1986
TlAs2 (C2/m) 0.047, +2082
TlAs2 (C2/m) 0.052, +2087
AgAs15 (P-1) 0.039, +2138
TlAs5 (Pmc21) 0.037, +2167
As (R-3m) 0.000, +2225
As (Cmce) 0.004, +2229
As (Pm-3m) 0.123, +2348

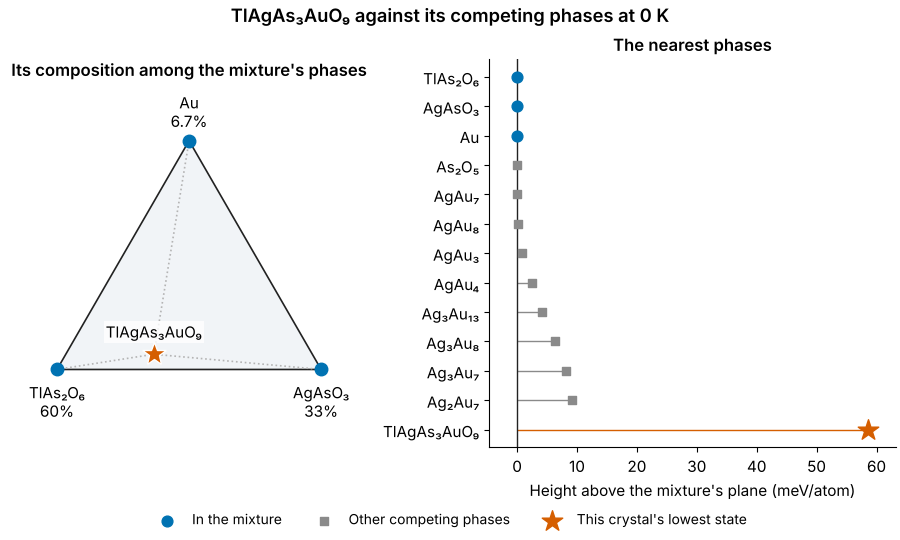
At 0 K the lowest state of TlAgAs3AuO9 lies 58.5 meV/atom above the lowest mixture of the competing phases that were tried, which by shares of the atoms is 60% TlAs2O6, 33% AgAsO3 and 6.7% Au. On the right, the lowest form of each nearby phase is set against a plane through the mixture's energies. With fewer phases than elements that plane isn't unique, so the other phases' heights depend on its choice.

## The polymorphs against temperature

A polymorph is one ordered structure, or one framework with all its orderings, and states of nearly the same structure count as one. Its free energy is its static energy, with the free energy of its own orderings if it has any, plus harmonic vibrations, which for a framework are interpolated between those of up to three orderings. The symmetry copies of a framework's lowest ordering don't count as entropy in it, though some may remain where its symmetry wasn't found. Polymorphs don't mix: at each temperature the crystal takes the one of lowest free energy. The harmonic estimate flatters floppy frameworks, above all when hot, and knows nothing of melting. Orderings are worked out for only a few frameworks at most, so any other polymorph has no entropy of mixing, and its free energy is an upper bound.

The polymorphs in order of free energy at 300 K, with the space group (at a tolerance of its own, so it can differ from the other tables') and the volume in Å³/atom of the lowest state, and the energy in meV per atom above the products: static, and then the free energy at 100, 300, 600 and 900 K:
F1, Cm, 13.90: +58.5; +59.6, +59.6, +63.2, +67.9 (orderings of one framework)
F2, P1, 13.96: +60.6; +61.8, +61.6, +64.7, +68.9 (orderings of one framework)
F1-8, Cm, 13.95: +60.8; +62.0, +62.3, +66.6, +72.1 (vibrations borrowed from the most alike state)
S32, C2/m, 12.73: +62.1; +62.9, +63.0, +66.7, +70.7 (orderings of one framework, which takes in F3)
S47, C2/m, 13.16: +63.5; +64.4, +64.2, +67.5, +72.2
S50, Cm, 13.17: +63.7; +64.6, +64.2, +67.3, +71.9
S49, C2/m, 13.18: +63.6; +64.6, +64.4, +67.6, +72.3
S61, P1, 13.18: +64.3; +65.3, +65.1, +68.3, +73.0
S65, P1, 13.17: +64.6; +65.5, +65.2, +68.4, +73.0
S117, Fmm2, 13.18: +66.2; +67.1, +66.7, +69.6, +74.0
S127, Cm, 13.17: +66.4; +67.2, +66.7, +69.6, +73.9
S154, P1, 13.56: +66.8; +67.8, +67.6, +70.8, +75.4
S1767, P1, 16.19: +136.4; +125.9, +112.1, +91.7, +72.3 (soft modes, so its free energy is rough)

Would TlAgAs3AuO9 split into other compounds? At each temperature in K, its lowest polymorph, that polymorph's free energy in meV per atom above the products', so that it splits where this is positive, and the reaction:
0 (static): S1, +58.5; TlAgAs3AuO9 → Au + AgAsO3 + TlAs2O6
100: F1, +59.6; TlAgAs3AuO9 → Au + AgAsO3 + TlAs2O6
200: F1, +59.6; TlAgAs3AuO9 → Au + AgAsO3 + TlAs2O6
300: F1, +59.6; TlAgAs3AuO9 → Au + AgAsO3 + TlAs2O6
450: F1, +60.7; TlAgAs3AuO9 → Au + TlAs2O6 + AgAsO3
600: F1, +63.2; TlAgAs3AuO9 → Au + TlAs2O6 + AgAsO3
750: F1, +65.5; TlAgAs3AuO9 → Au + TlAs2O6 + AgAsO3
900: F1, +67.9; TlAgAs3AuO9 → Au + TlAs2O6 + AgAsO3

In this potential, at 100, 200, 300, 450, 600, 750 and 900 K TlAgAs3AuO9 is unstable, and would split into AgAsO3, Au and TlAs2O6. The products are the lowest mixture of the competing phases at each temperature, as ordered harmonic solids or ideal gases at 1 bar. There are no liquids, so a temperature at which a gas appears is rough. They form no solid solutions, which flatters a hot crystal. Nothing here says how fast it would split.

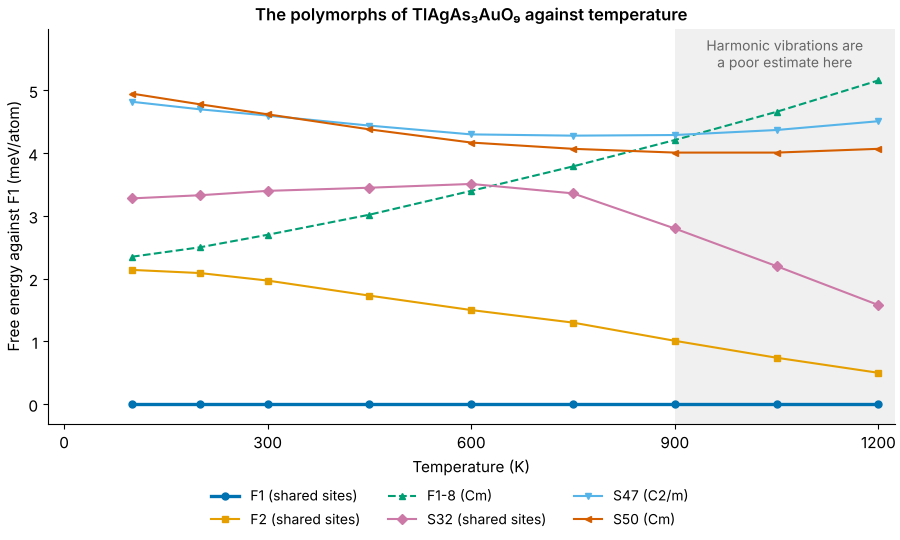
The free energies of the 6 polymorphs that come nearest to the lowest at some temperature up to 900 K, each with harmonic vibrations and any orderings of its own. The lowest is F1 from 100 to 900 K. The next is F2 at 300 K, 2.0 meV/atom higher, and F2 at 900 K, 1.0 meV/atom higher. Dashed lines are rough: F1-8 has a like state's vibrations.

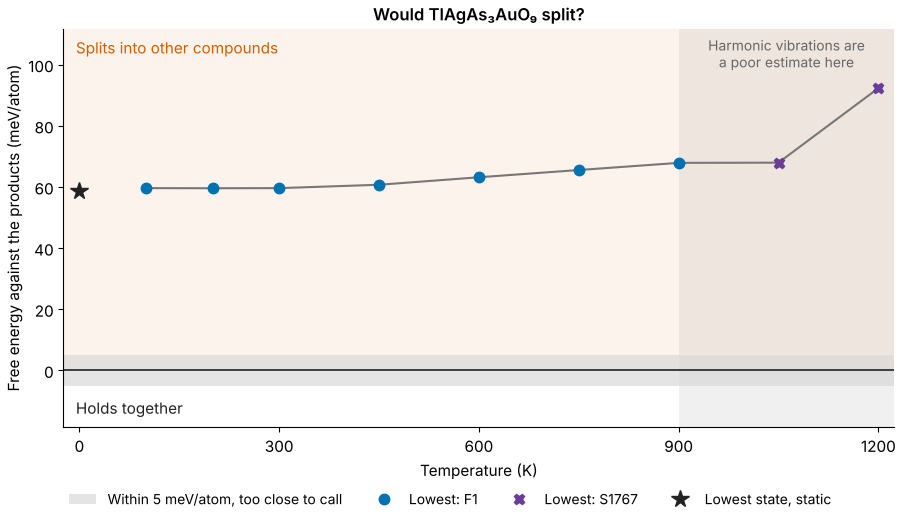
The free energy of the lowest polymorph against the lowest products at each temperature, in the learned potential with harmonic vibrations on both sides. It lies at +59.6 meV/atom at 300 K and +67.9 at 900 K. The products are AgAsO3, Au and TlAs2O6 at 300 K, and the same at 900 K. By 1200 K they are Ag3AsO4, Au, Tl4As2O7, As4O6 gas and O2 gas. They form no solid solutions, and nothing is allowed to melt.
